# Phonon polaritons: TlAgAs3AuO9, polymorph S32

The nominal charges in TlAgAs3AuO9 are Tl +1, Ag +1, As +5, Au +1 and O -2.

The modes are from r²SCAN+rVV10, and the response to a field from r²SCAN, in our DFT code.

Light and a polar vibration of the same frequency mix into a phonon polariton. Its wave vector is k = 2πν√ε(ν), where ε(ν) is ε∞ plus each mode's S/(ν₀² − ν²). The strengths S follow from the Born charges and the modes, and are printed in the log of the infrared spectrum.

With ε∞ of 5.194, 4.999 and 4.893 along x, y and z, and without damping, these give the following. A dash marks a negative permittivity, at which no wave travels. Only the diagonal is used, which is approximate in a crystal of this low symmetry.

| cm⁻¹ | ε xx | ε yy | ε zz | k/2π along x, y, z's fields (cm⁻¹) |
| --- | --- | --- | --- | --- |
| 10.4 | 11.51 | 11.28 | 11.54 | 35 35 35 |
| 20.4 | 11.76 | 11.44 | 11.93 | 70 69 70 |
| 30.4 | 12.36 | 11.78 | 12.81 | 107 104 109 |
| 40.4 | 14.18 | 12.51 | 15.22 | 152 143 158 |
| 50.4 | 227.82 | 14.86 | 254.22 | 761 194 804 |
| 60.4 | 7.76 | 6.15 | 10.94 | 168 150 200 |
| 70.4 | 13.55 | 34.51 | 34.90 | 259 414 416 |
| 80.4 | 5.11 | 4.93 | -9.52 | 182 178 – |
| 90.4 | 8.40 | 9.42 | 2.39 | 262 278 140 |
| 100.4 | 9.29 | 7.43 | 4.69 | 306 274 217 |
| 110.4 | 5.63 | 8.34 | 5.68 | 262 319 263 |
| 120.4 | 7.40 | 8.80 | 4.51 | 327 357 256 |
| 130.4 | 9.46 | 9.15 | 6.75 | 401 394 339 |
| 140.4 | 9.83 | 9.58 | 7.30 | 440 435 379 |
| 150.4 | 10.18 | 7.31 | 7.86 | 480 407 422 |
| 160.4 | 10.60 | 9.05 | 8.67 | 522 482 472 |
| 170.4 | 11.38 | 9.64 | 10.47 | 575 529 551 |
| 180.4 | 24.54 | 9.88 | 51.77 | 894 567 1298 |
| 190.4 | 10.16 | 10.11 | 4.40 | 607 605 399 |
| 200.4 | 11.86 | 10.34 | 7.28 | 690 644 541 |
| 210.4 | 16.66 | 10.59 | 11.96 | 859 685 728 |
| 220.4 | 2.61 | 10.87 | -0.09 | 356 727 – |
| 230.4 | 8.05 | 11.22 | 5.89 | 654 772 559 |
| 240.4 | 9.31 | 11.24 | 3.94 | 733 806 477 |
| 250.4 | 10.07 | 11.87 | 5.31 | 795 863 577 |
| 260.4 | 10.72 | 12.45 | 5.86 | 853 919 630 |
| 270.4 | 11.46 | 13.33 | 6.23 | 915 987 675 |
| 280.4 | 13.24 | 17.13 | 6.55 | 1020 1161 718 |
| 290.4 | 10.36 | 12.22 | 6.90 | 935 1015 763 |
| 300.4 | 12.02 | 14.06 | 7.03 | 1042 1126 796 |
| 310.4 | 13.13 | 15.57 | 7.55 | 1125 1225 853 |
| 320.4 | 14.57 | 17.49 | 8.68 | 1223 1340 944 |
| 330.4 | 259.76 | 20.40 | 440.23 | 5325 1492 6932 |
| 340.4 | 15.15 | 25.73 | 4.09 | 1325 1727 688 |
| 350.4 | 17.75 | 40.01 | 5.78 | 1476 2217 842 |
| 360.4 | 21.13 | 453.25 | 6.32 | 1657 7673 906 |
| 370.4 | 27.03 | -13.79 | 6.65 | 1926 – 955 |
| 380.4 | 41.54 | 12.52 | 6.93 | 2452 1346 1001 |
| 390.4 | 325.78 | -164.83 | 7.33 | 7046 – 1057 |
| 400.4 | -233.30 | -13.59 | 5.01 | – – 897 |
| 410.4 | -26.37 | -4.53 | 7.10 | – – 1094 |
| 420.4 | -11.09 | -0.62 | 7.40 | – – 1144 |
| 430.4 | -4.86 | 1.81 | 7.68 | – 579 1193 |
| 440.4 | -1.13 | 3.66 | 8.07 | – 842 1251 |
| 450.4 | 4.16 | 5.34 | 10.61 | 919 1041 1467 |
| 460.4 | 1.44 | 7.31 | 7.22 | 553 1245 1237 |
| 470.4 | 3.49 | 12.04 | 7.82 | 879 1632 1316 |
| 480.4 | 5.10 | 1.18 | 8.16 | 1085 522 1372 |
| 490.4 | 6.74 | 7.33 | 8.45 | 1273 1328 1426 |
| 500.4 | 8.73 | 10.40 | 8.76 | 1478 1614 1481 |
| 510.4 | 11.62 | 15.47 | 9.11 | 1740 2008 1540 |
| 520.4 | 17.08 | -6.25 | 9.53 | 2151 – 1607 |
| 530.4 | 35.01 | 15.77 | 10.20 | 3139 2106 1694 |
| 540.4 | -114.35 | 31.98 | 8.54 | – 3056 1579 |
| 550.4 | -15.23 | 332.55 | 10.62 | – 10037 1794 |
| 560.4 | -4.40 | -31.30 | 11.77 | – – 1922 |
| 570.4 | 15.08 | -7.84 | 17.22 | 2215 – 2367 |
| 580.4 | -3.64 | -18.48 | 12.45 | – – 2048 |
| 590.4 | 1.58 | -5.68 | 16.33 | 743 – 2386 |
| 600.4 | -8.91 | -5.51 | 1.94 | – – 836 |
| 610.4 | 0.48 | -2.81 | 13.47 | 422 – 2240 |
| 620.4 | 6.55 | 0.49 | 17.82 | 1588 433 2619 |
| 630.4 | -7.88 | -4.93 | 22.22 | – – 2972 |
| 640.4 | 32.64 | -1.91 | 34.89 | 3659 – 3783 |
| 650.4 | -1.74 | -0.90 | 78.58 | – – 5765 |
| 660.4 | -0.88 | -0.24 | -143.66 | – – – |
| 670.4 | 0.22 | 0.26 | -31.90 | 318 344 – |
| 680.4 | 0.81 | 0.68 | -15.78 | 613 563 – |
| 690.4 | 1.26 | 1.47 | -9.08 | 774 837 – |
| 700.4 | 1.66 | 1.44 | -4.92 | 901 840 – |
| 710.4 | 2.44 | 1.02 | 2.06 | 1109 717 1019 |
| 720.4 | 1.69 | 1.58 | -5.53 | 936 906 – |
| 730.4 | 2.08 | 1.85 | -2.44 | 1054 993 – |
| 740.4 | 2.34 | 1.26 | -0.13 | 1132 832 – |
| 750.4 | 2.32 | 2.11 | -7.03 | 1143 1091 – |
| 760.4 | 2.59 | 2.28 | -1.12 | 1223 1148 – |
| 770.4 | 2.73 | 2.42 | -0.26 | 1273 1198 – |
| 780.4 | 2.85 | 2.54 | 0.30 | 1319 1245 426 |
| 790.4 | 2.97 | 2.66 | 0.72 | 1361 1288 673 |
| 800.4 | 3.07 | 2.76 | 1.07 | 1401 1329 828 |
| 810.4 | 3.16 | 2.85 | 1.36 | 1440 1369 946 |
| 820.4 | 3.24 | 2.94 | 1.61 | 1477 1407 1041 |
| 830.4 | 3.32 | 3.02 | 1.83 | 1513 1444 1123 |
| 840.4 | 3.39 | 3.10 | 2.02 | 1548 1479 1194 |
| 850.4 | 3.46 | 3.17 | 2.19 | 1582 1514 1258 |
| 860.4 | 3.52 | 3.23 | 2.34 | 1615 1547 1316 |
| 870.4 | 3.58 | 3.30 | 2.48 | 1648 1580 1369 |
| 880.4 | 3.64 | 3.35 | 2.60 | 1679 1612 1419 |
| 890.4 | 3.69 | 3.41 | 2.71 | 1711 1644 1466 |
| 900.4 | 3.74 | 3.46 | 2.81 | 1741 1675 1510 |
| 910.4 | 3.79 | 3.51 | 2.91 | 1772 1706 1553 |
| 920.4 | 3.83 | 3.56 | 3.00 | 1801 1736 1593 |
| 930.4 | 3.87 | 3.60 | 3.08 | 1831 1765 1632 |
| 940.4 | 3.91 | 3.64 | 3.15 | 1860 1795 1669 |
| 950.4 | 3.95 | 3.68 | 3.22 | 1889 1824 1705 |
| 960.4 | 3.99 | 3.72 | 3.28 | 1917 1852 1740 |

Where some of the whole tensor's principal values are negative and others positive the crystal is hyperbolic, and guides light on cones. These are the ranges over which the number of negative values stays the same, leaving out those narrower than 3 cm⁻¹:

| From (cm⁻¹) | To (cm⁻¹) | Signs |
| --- | --- | --- |
| 51 | 57 | one principal value negative |
| 78 | 86 | one principal value negative |
| 181 | 187 | one principal value negative |
| 216 | 224 | one principal value negative |
| 361 | 375 | one principal value negative |
| 391 | 394 | two negative |
| 395 | 399 | one principal value negative |
| 399 | 423 | two negative |
| 423 | 444 | one principal value negative |
| 453 | 458 | one principal value negative |
| 476 | 480 | one principal value negative |
| 538 | 551 | one principal value negative |
| 551 | 567 | two negative |
| 567 | 572 | one principal value negative |
| 573 | 577 | one principal value negative |
| 577 | 588 | two negative |
| 588 | 592 | one principal value negative |
| 593 | 598 | one principal value negative |
| 598 | 611 | two negative |
| 611 | 619 | one principal value negative |
| 626 | 637 | two negative |
| 637 | 641 | one principal value negative |
| 641 | 657 | two negative |
| 657 | 665 | all three negative |
| 666 | 691 | one principal value negative |
| 691 | 707 | one principal value negative |
| 714 | 740 | one principal value negative |
| 747 | 750 | one principal value negative |
| 750 | 775 | one principal value negative |

A flat face binds a surface polariton near where ε rises through −1, and a small sphere resonates where it rises through −2. Taking each axis as if it were isotropic, and leaving out crossings that lie within 1 cm⁻¹ of a mode with strength along that axis:

| Axis | ε = −1 (cm⁻¹) | ε = −2 (cm⁻¹) |
| --- | --- | --- |
| x | 54, 74, 219, 394, 441, 455, 565, 585, 607, 636, 653, 660 | 53, 219, 394, 438, 455, 563, 583, 605, 635, 649, 658 |
| y | 59, 76, 375, 419, 479, 521, 573, 592, 617, 649 | 59, 75, 374, 416, 479, 521, 573, 592, 614, 640 |
| z | 53, 77, 85, 185, 220, 236, 332, 600, 708, 737, 761 | 53, 77, 84, 185, 219, 236, 332, 600, 707, 733, 755 |

With a break of under 0.5 cm⁻¹ taken as none, the widest band in which ε is under −1 is 399.2–440.8 cm⁻¹ along x, 389.4–419.2 cm⁻¹ along y and 657.1–708.1 cm⁻¹ along z. Such a band can end within 1 cm⁻¹ of a mode, and so at a crossing that the table leaves out.

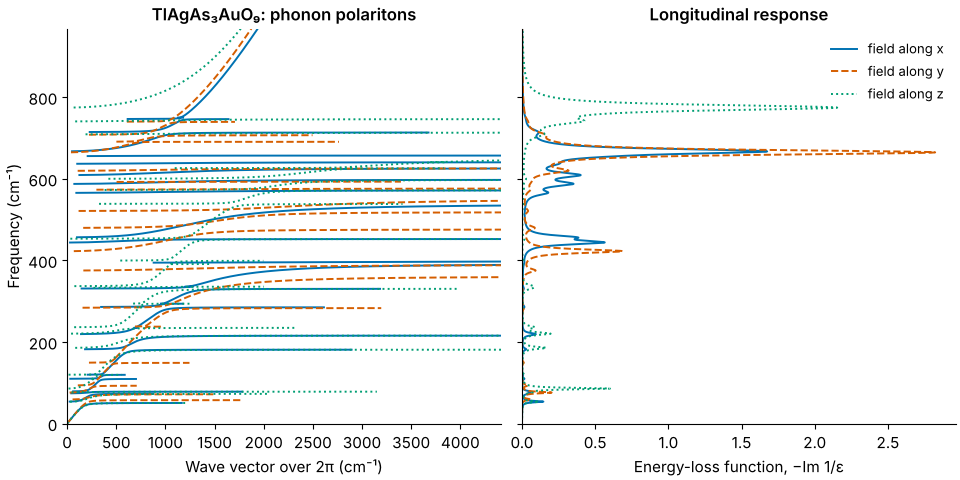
Left: the dispersion of light in polymorph S32 of TlAgAs3AuO9, without damping, for a field along each Cartesian axis. No wave travels where a curve is missing. Right: the energy-loss function with the assumed widths, which peaks at the longitudinal frequencies.

The widest ranges over which it is hyperbolic without a break, on a grid with steps of 0.16 cm⁻¹, are 390–444, 538–592 and 665–711 cm⁻¹.
